# Thermoelectric transport: Mg3Ga2B4O12, polymorph F2

The bands are VASP's, in r²SCAN, with a Hubbard U where the polymorph has one.

The nominal charges in Mg3Ga2B4O12 are Mg +2, Ga +3, B +3 and O -2.

## Thermoelectric transport in Mg3Ga2B4O12 (F2)

The values are those of state F2-1, which stands for the polymorph. The bands, and any rates of scattering, are those of the calculation of the carriers.

### From the bands alone

The Seebeck coefficient S is the mean entropy that a carrier takes with it, over its charge. It depends on how the time between collisions changes with energy, and not on its size, so with few carriers, all of one kind, the bands nearly settle it. Rigid bands are filled to each doping. Two simple models show how much it hangs on the scattering: one time for all carriers, and a rate in proportion to the density of states, as sound waves give. σ/τ is the conductivity for each second of that one time. A mean S is tr(σS)/tr σ, in which each direction counts by its conductivity, so off-diagonal terms can put it outside the three entries shown. The second model's rate can turn the sign of S, which is that model's doing and no prediction. Where heat excites about as many carriers as the doping gives, electrons and holes cancel in S, which then hangs on the gap and on the ratio of their times.

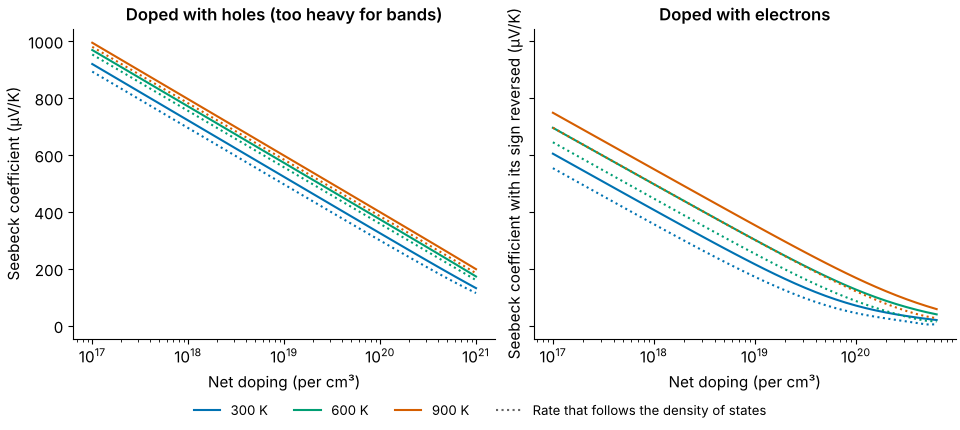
The Seebeck coefficient of Mg3Ga2B4O12 (F2) from its bands alone, for grains side by side. Solid lines give every carrier the same time between collisions, and dotted ones a rate of scattering in proportion to the density of states. Where the carriers are too heavy for bands, the values are only formal.

With holes, which are too heavy for band transport, so that these are formal values, BoltzTraP2's sums give the following, with S in μV/K:

| T (K) | Net doping per cm³ | Fermi level into the band (eV) | S xx | S yy | S zz | Mean S | Mean S in the second model | σ/τ (S/(m s)) |
| --- | --- | --- | --- | --- | --- | --- | --- | --- |
| 300 | 10¹⁷ | −0.221 | +918 | +920 | +1009 | +919 | +893 | 6.32×10¹⁴ |
| 300 | 3×10¹⁷ | −0.192 | +823 | +826 | +914 | +825 | +798 | 1.90×10¹⁵ |
| 300 | 10¹⁸ | −0.161 | +720 | +722 | +810 | +721 | +694 | 6.32×10¹⁵ |
| 300 | 3×10¹⁸ | −0.133 | +625 | +627 | +716 | +626 | +600 | 1.90×10¹⁶ |
| 300 | 10¹⁹ | −0.102 | +521 | +524 | +612 | +522 | +496 | 6.32×10¹⁶ |
| 300 | 3×10¹⁹ | −0.073 | +427 | +429 | +518 | +428 | +402 | 1.89×10¹⁷ |
| 300 | 10²⁰ | −0.040 | +323 | +325 | +415 | +325 | +299 | 6.28×10¹⁷ |
| 300 | 3×10²⁰ | −0.008 | +230 | +232 | +320 | +231 | +207 | 1.86×10¹⁸ |
| 300 | 10²¹ | +0.038 | +131 | +132 | +212 | +132 | +114 | 5.83×10¹⁸ |
| 600 | 10¹⁷ | −0.489 | +967 | +970 | +1077 | +969 | +953 | 4.99×10¹⁴ |
| 600 | 3×10¹⁷ | −0.432 | +872 | +875 | +983 | +874 | +858 | 1.50×10¹⁵ |
| 600 | 10¹⁸ | −0.370 | +769 | +771 | +879 | +770 | +754 | 4.99×10¹⁵ |
| 600 | 3×10¹⁸ | −0.313 | +674 | +677 | +784 | +675 | +660 | 1.50×10¹⁶ |
| 600 | 10¹⁹ | −0.250 | +570 | +573 | +680 | +572 | +556 | 4.98×10¹⁶ |
| 600 | 3×10¹⁹ | −0.193 | +476 | +478 | +586 | +477 | +461 | 1.49×10¹⁷ |
| 600 | 10²⁰ | −0.130 | +372 | +374 | +482 | +373 | +358 | 4.94×10¹⁷ |
| 600 | 3×10²⁰ | −0.070 | +276 | +279 | +386 | +278 | +263 | 1.46×10¹⁸ |
| 600 | 10²¹ | +0.004 | +171 | +174 | +279 | +173 | +160 | 4.55×10¹⁸ |
| 900 | 10¹⁷ | −0.774 | +993 | +994 | +1115 | +994 | +980 | 3.85×10¹⁴ |
| 900 | 3×10¹⁷ | −0.689 | +899 | +900 | +1020 | +900 | +885 | 1.16×10¹⁵ |
| 900 | 10¹⁸ | −0.596 | +795 | +796 | +917 | +796 | +781 | 3.85×10¹⁵ |
| 900 | 3×10¹⁸ | −0.510 | +700 | +701 | +822 | +701 | +687 | 1.16×10¹⁶ |
| 900 | 10¹⁹ | −0.417 | +597 | +597 | +718 | +597 | +583 | 3.85×10¹⁶ |
| 900 | 3×10¹⁹ | −0.331 | +502 | +503 | +623 | +503 | +488 | 1.15×10¹⁷ |
| 900 | 10²⁰ | −0.237 | +398 | +399 | +519 | +399 | +384 | 3.82×10¹⁷ |
| 900 | 3×10²⁰ | −0.149 | +303 | +304 | +424 | +304 | +289 | 1.13×10¹⁸ |
| 900 | 10²¹ | −0.045 | +198 | +198 | +319 | +198 | +184 | 3.51×10¹⁸ |

With four different tenths of the k-points left out of the fit, the mean S at 300 K and 10¹⁹ holes per cm³ is +521.6, +522.5, +522.2 and +522.2.

With electrons, BoltzTraP2's sums give the following, with S in μV/K:

| T (K) | Net doping per cm³ | Fermi level into the band (eV) | S xx | S yy | S zz | Mean S | Mean S in the second model | σ/τ (S/(m s)) |
| --- | --- | --- | --- | --- | --- | --- | --- | --- |
| 300 | 10¹⁷ | −0.117 | −604 | −604 | −604 | −604 | −553 | 5.41×10¹⁵ |
| 300 | 3×10¹⁷ | −0.088 | −510 | −510 | −509 | −510 | −459 | 1.62×10¹⁶ |
| 300 | 10¹⁸ | −0.056 | −407 | −407 | −406 | −407 | −356 | 5.41×10¹⁶ |
| 300 | 3×10¹⁸ | −0.026 | −314 | −314 | −313 | −314 | −265 | 1.62×10¹⁷ |
| 300 | 10¹⁹ | +0.012 | −216 | −216 | −215 | −216 | −171 | 5.38×10¹⁷ |
| 300 | 3×10¹⁹ | +0.058 | −136 | −136 | −135 | −136 | −99 | 1.59×10¹⁸ |
| 300 | 10²⁰ | +0.145 | −71 | −71 | −69 | −70 | −44 | 5.09×10¹⁸ |
| 300 | 3×10²⁰ | +0.294 | −36 | −36 | −33 | −35 | −16 | 1.39×10¹⁹ |
| 600 | 10¹⁷ | −0.289 | −696 | −696 | −693 | −695 | −644 | 5.20×10¹⁵ |
| 600 | 3×10¹⁷ | −0.232 | −601 | −601 | −599 | −601 | −550 | 1.56×10¹⁶ |
| 600 | 10¹⁸ | −0.169 | −498 | −498 | −495 | −497 | −446 | 5.19×10¹⁶ |
| 600 | 3×10¹⁸ | −0.111 | −404 | −404 | −401 | −403 | −353 | 1.56×10¹⁷ |
| 600 | 10¹⁹ | −0.044 | −302 | −302 | −299 | −301 | −252 | 5.17×10¹⁷ |
| 600 | 3×10¹⁹ | +0.025 | −214 | −214 | −210 | −213 | −166 | 1.53×10¹⁸ |
| 600 | 10²⁰ | +0.129 | −128 | −128 | −123 | −127 | −86 | 4.94×10¹⁸ |
| 600 | 3×10²⁰ | +0.285 | −71 | −71 | −58 | −67 | −33 | 1.35×10¹⁹ |
| 900 | 10¹⁷ | −0.483 | −751 | −751 | −742 | −748 | −695 | 4.95×10¹⁵ |
| 900 | 3×10¹⁷ | −0.398 | −656 | −656 | −647 | −653 | −601 | 1.49×10¹⁶ |
| 900 | 10¹⁸ | −0.304 | −552 | −553 | −543 | −550 | −497 | 4.95×10¹⁶ |
| 900 | 3×10¹⁸ | −0.218 | −458 | −458 | −449 | −455 | −403 | 1.48×10¹⁷ |
| 900 | 10¹⁹ | −0.121 | −356 | −356 | −346 | −353 | −301 | 4.93×10¹⁷ |
| 900 | 3×10¹⁹ | −0.026 | −264 | −264 | −254 | −261 | −211 | 1.47×10¹⁸ |
| 900 | 10²⁰ | +0.101 | −172 | −172 | −158 | −168 | −121 | 4.73×10¹⁸ |
| 900 | 3×10²⁰ | +0.269 | −102 | −102 | −78 | −96 | −54 | 1.30×10¹⁹ |

With four different tenths of the k-points left out of the fit, the mean S at 300 K and 10¹⁹ electrons per cm³ is −215.7, −215.7, −215.7 and −216.0.

### With calculated scattering

The power factor S²σ needs the time between collisions, which the calculation of the mobility gave state by state. The figure of merit is zT = S²σT/(κₑ + κₗ), where κₑ is the heat that the carriers conduct and κₗ the lattice's. The means are for grains side by side, which is the most that a polycrystal can conduct. In their Seebeck coefficient each direction counts by its conductivity, whereas AMSET's printout, shown with the mobility, has the plain mean. By convention here, the highest power factor is sought only where the Seebeck coefficient is at least 100 μV/K in size, and the highest zT at any doping. L = κₑ/σT is the Lorenz number, which tends to π²k²/3e² in a metal. The lattice's conductivity is the polymorph's mean from its phonons in the learned potential, with that calculation's limits, which grow when it is hot: 5.7 W/(m K) at 300 K, 3.6 W/(m K) at 600 K and 2.9 W/(m K) at 900 K.

With electrons at 300 K, the tensors that AMSET returned give:

| Electrons per cm³ | σ (S/cm) | S (μV/K) | S²σ (μW/(cm K²)) | κₑ (W/(m K)) | L (10⁻⁸ V²/K²) | zT |
| --- | --- | --- | --- | --- | --- | --- |
| 3×10¹⁷ | 2.53 | −450 | 0.511 | 5.97×10⁻⁴ | 0.79 | 0.0027 |
| 10¹⁸ | 7.41 | −350 | 0.907 | 0.00186 | 0.84 | 0.0048 |
| 3×10¹⁸ | 18.8 | −260 | 1.27 | 0.00522 | 0.92 | 0.0067 |
| 10¹⁹ | 48.6 | −166 | 1.34 | 0.0164 | 1.12 | 0.0070 |
| 3×10¹⁹ | 106 | −100 | 1.05 | 0.0461 | 1.45 | 0.0055 |
| 10²⁰ | 268 | −57 | 0.870 | 0.135 | 1.68 | 0.0045 |
| 3×10²⁰ | 635 | −30 | 0.563 | 0.341 | 1.79 | 0.0028 |

The power factor peaks, between those rows, at 1.36 μW/(cm K²), with 6.3×10¹⁸ electrons per cm³ and S = −199 μV/K. The coarser mesh gives 1.35. The figure of merit peaks, between those rows, at 0.00717, with 6.3×10¹⁸ electrons per cm³ and S = −199 μV/K. The coarser mesh gives 0.00708. The best row has zT = 1.34×10⁻⁴ W/(m K²) × 300 K / (0.0164 + 5.70) W/(m K) = 0.0070.

With electrons at 600 K, the tensors that AMSET returned give:

| Electrons per cm³ | σ (S/cm) | S (μV/K) | S²σ (μW/(cm K²)) | κₑ (W/(m K)) | L (10⁻⁸ V²/K²) | zT |
| --- | --- | --- | --- | --- | --- | --- |
| 3×10¹⁷ | 0.572 | −545 | 0.170 | 4.71×10⁻⁴ | 1.37 | 0.0029 |
| 10¹⁸ | 1.84 | −444 | 0.362 | 0.00154 | 1.40 | 0.0061 |
| 3×10¹⁸ | 5.21 | −353 | 0.651 | 0.00451 | 1.44 | 0.011 |
| 10¹⁹ | 15.7 | −258 | 1.04 | 0.0145 | 1.54 | 0.018 |
| 3×10¹⁹ | 40.5 | −180 | 1.32 | 0.0409 | 1.69 | 0.022 |
| 10²⁰ | 112 | −112 | 1.39 | 0.121 | 1.81 | 0.023 |
| 3×10²⁰ | 275 | −61 | 1.01 | 0.312 | 1.89 | 0.016 |

The power factor peaks, between those rows, at 1.41 μW/(cm K²), with 7.1×10¹⁹ electrons per cm³ and S = −130 μV/K. The coarser mesh gives 1.43. The figure of merit peaks, between those rows, at 0.0232, with 6.3×10¹⁹ electrons per cm³ and S = −136 μV/K. The coarser mesh gives 0.0235. The best row has zT = 1.39×10⁻⁴ W/(m K²) × 600 K / (0.121 + 3.56) W/(m K) = 0.023.

With electrons at 900 K, the tensors that AMSET returned give:

| Electrons per cm³ | σ (S/cm) | S (μV/K) | S²σ (μW/(cm K²)) | κₑ (W/(m K)) | L (10⁻⁸ V²/K²) | zT |
| --- | --- | --- | --- | --- | --- | --- |
| 3×10¹⁷ | 0.272 | −617 | 0.103 | 3.95×10⁻⁴ | 1.61 | 0.0032 |
| 10¹⁸ | 0.893 | −514 | 0.236 | 0.00130 | 1.62 | 0.0072 |
| 3×10¹⁸ | 2.61 | −422 | 0.466 | 0.00383 | 1.63 | 0.014 |
| 10¹⁹ | 8.32 | −324 | 0.871 | 0.0124 | 1.65 | 0.027 |
| 3×10¹⁹ | 23.2 | −238 | 1.32 | 0.0355 | 1.70 | 0.040 |
| 10²⁰ | 68.1 | −154 | 1.62 | 0.108 | 1.76 | 0.048 |
| 3×10²⁰ | 171 | −90 | 1.37 | 0.284 | 1.85 | 0.038 |

The power factor peaks, between those rows, at 1.63 μW/(cm K²), with 1.1×10²⁰ electrons per cm³ and S = −147 μV/K. The coarser mesh gives 1.64. The figure of merit peaks, between those rows, at 0.0480, with 1.0×10²⁰ electrons per cm³ and S = −154 μV/K. The coarser mesh gives 0.0485. The best row has zT = 1.62×10⁻⁴ W/(m K²) × 900 K / (0.108 + 2.93) W/(m K) = 0.048.

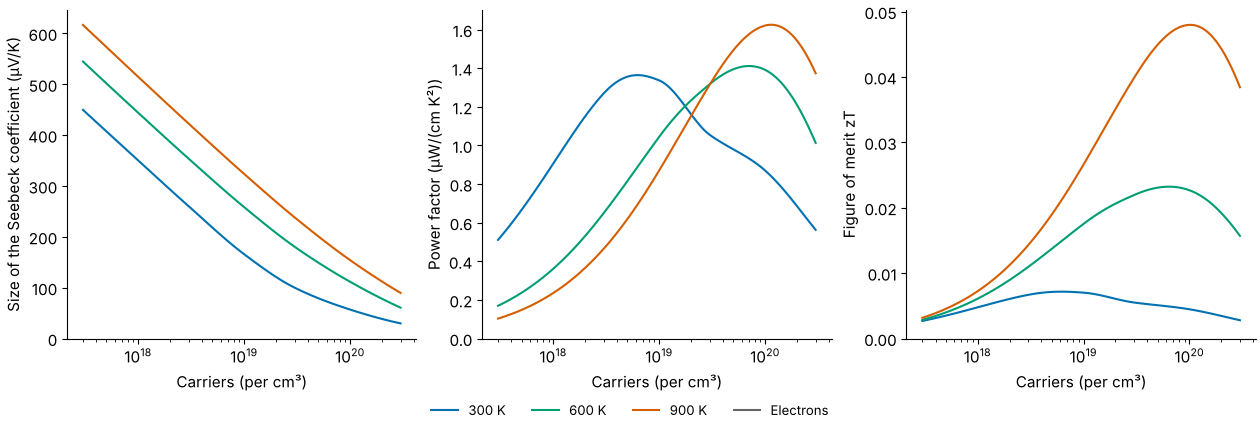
The Seebeck coefficient, power factor and figure of merit of Mg3Ga2B4O12 (F2) against doping, for grains side by side, with calculated scattering rates. Each curve ends at 10²¹ per cm³, or sooner where the Fermi level lies too deep in the band for these sums.

### Limits

The error bar on a Seebeck coefficient from the bands alone is its largest change when a tenth of the k-points is left out of the fit. An error bar on a value with calculated scattering is its change on a coarser mesh. That covers the sampling alone, and not the functional or the model. The electrons' coupling to polar phonons is α = 2.1, and AMSET's rates are only of the first order in it, so their mobility from the Boltzmann equation is rough. No power factor is given for holes. The holes' conductivity mass is over 3 electron masses, so they would go only about an atomic spacing between collisions, and band transport doesn't describe them. The holes are so heavy that they may hop, and the Seebeck coefficient of a band then doesn't apply. The error bar on zT also has that of the lattice's conductivity, 62% at 300 K and taken as the same share when hot, added in quadrature. A power factor is only as good as the mobility, whose limits it shares, and so is zT. The bands are taken as rigid, and as they are at 0 K. Whether the crystal can be doped so far, or survives these temperatures, isn't decided here.
